# The statistical mechanics of Be6Si2SeCl24

The nominal charges in Be6Si2SeCl24 are Be +2, Si +4, Se +4 and Cl -1. This works out the orderings within each of its polymorphs, which polymorph is lowest at each temperature, and whether it would split into other compounds. These energies come from a learned interatomic potential, not from DFT, and are for static structures at zero pressure. Heights are in meV per atom above the lowest state that the search found. A structure is given by its space group, its conventional cell in Å and degrees, and one atom of each site, with its Wyckoff position and fractional coordinates. Wave vectors and meshes refer to the primitive cell that was calculated, which isn't always the one printed. An atom's neighbours are those within 1.2 times the distance of its nearest, with each distance scaled by the two atoms' covalent radii, and any within the sum of those radii.

## Framework F1

Framework F1 was taken from state S1. In its cell of 33 atoms, Si and Se share sites, which gives 3 arrangements. With the shared sites taken as alike it has space group P1, and 1 symmetry operations map the cell on itself. Symmetry leaves 3 distinct ones, and all were relaxed.

At 300 K, kT = 0.02585 eV. For F1, the 3 largest terms g exp(−ΔE/kT), with ΔE in eV for the cell of 33 atoms above its lowest ordering, and g the number of arrangements that an ordering stands for:
1 × exp(−0.0000/0.02585) = 1
1 × exp(−0.5976/0.02585) = 9.149e-11
1 × exp(−0.7180/0.02585) = 8.656e-13
Z = 1, so F = −kT ln Z = 0.0000 eV for the cell, or 0.00 meV/atom. The mean ΔE is 0.0000 eV, so S = ln Z + ⟨ΔE⟩/kT = 0.000 + 0.000 = 0.000 k for the cell, against ln 3 = 1.099 k for a random arrangement.

At 900 K, kT = 0.07756 eV. For F1, the 3 largest terms g exp(−ΔE/kT), with ΔE in eV for the cell of 33 atoms above its lowest ordering, and g the number of arrangements that an ordering stands for:
1 × exp(−0.0000/0.07756) = 1
1 × exp(−0.5976/0.07756) = 0.0004506
1 × exp(−0.7180/0.07756) = 9.53e-05
Z = 1.001, so F = −kT ln Z = 0.0000 eV for the cell, or 0.00 meV/atom. The mean ΔE is 0.0003 eV, so S = ln Z + ⟨ΔE⟩/kT = 0.001 + 0.004 = 0.005 k for the cell, against ln 3 = 1.099 k for a random arrangement.

For F1 against temperature: the mean energy and the free energy of the arrangements (meV/atom above the lowest state, without vibrations), their entropy and heat capacity (k per atom), the lowest ordering's share, and the Warren–Cowley parameters of nearest shared sites (Si-Se), which are negative where unlike neighbours are commoner than by chance. Where the atoms' sizes differ much, that shell can miss the longer bonds, and since the parameters are normalised by the overall composition they can then pass their usual bounds. An ordering's symmetry copies count as arrangements here. A random arrangement's entropy is 0.033 k per atom.
100 K: E 0.0, F 0.0, S 0.000, C 0.000, lowest 100%, α -0.50
200 K: E 0.0, F 0.0, S 0.000, C 0.000, lowest 100%, α -0.50
300 K: E 0.0, F 0.0, S 0.000, C 0.000, lowest 100%, α -0.50
450 K: E 0.0, F 0.0, S 0.000, C 0.000, lowest 100%, α -0.50
600 K: E 0.0, F 0.0, S 0.000, C 0.000, lowest 100%, α -0.50
750 K: E 0.0, F 0.0, S 0.000, C 0.000, lowest 100%, α -0.50
900 K: E 0.0, F 0.0, S 0.000, C 0.001, lowest 100%, α -0.50
1050 K: E 0.0, F 0.0, S 0.000, C 0.002, lowest 100%, α -0.50
1200 K: E +0.1, F 0.0, S 0.001, C 0.004, lowest 100%, α -0.50
1500 K: E +0.3, F -0.1, S 0.002, C 0.010, lowest 99%, α -0.50
1800 K: E +0.6, F -0.1, S 0.005, C 0.015, lowest 97%, α -0.50

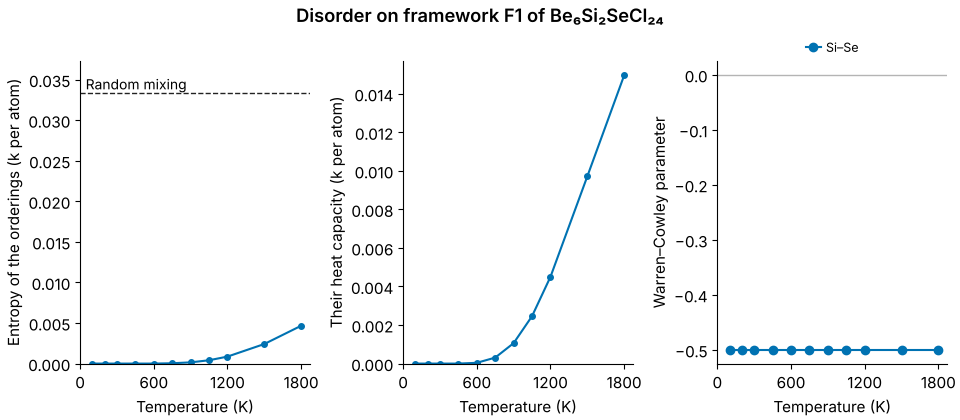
The orderings of framework F1 in equilibrium, without vibrations. Their entropy is 0.000 k per atom at 300 K and 0.000 at 900 K, against 0.033 for random mixing. A negative Warren–Cowley parameter means that unlike neighbours are commoner than by chance.

The lowest ordering of F1:
P1; a 6.000, b 11.793, c 11.940, α 73.0, β 76.9, γ 79.3
Be 0.250 0.961 0.051
Be 0.728 0.439 0.564
Be 0.561 0.610 0.393
Be 0.726 0.114 0.013
Be 0.917 0.260 0.723
Be 0.403 0.780 0.222
Si 0.220 0.470 0.038
Si 0.878 0.800 0.706
Se 0.269 0.130 0.341
Cl 0.959 0.966 0.993
Cl 0.774 0.458 0.383
Cl 0.063 0.325 0.137
Cl 0.418 0.103 0.967
Cl 0.007 0.617 0.063
Cl 0.688 0.126 0.178
Cl 0.516 0.464 0.092
Cl 0.184 0.932 0.235
Cl 0.273 0.629 0.324
Cl 0.130 0.128 0.691
Cl 0.429 0.985 0.460
Cl 0.689 0.762 0.290
Cl 0.924 0.132 0.440
Cl 0.937 0.799 0.533
Cl 0.364 0.273 0.386
Cl 0.507 0.593 0.568
Cl 0.607 0.288 0.661
Cl 0.453 0.803 0.046
Cl 0.736 0.653 0.806
Cl 0.017 0.428 0.624
Cl 0.659 0.947 0.727
Cl 0.280 0.466 0.867
Cl 0.179 0.801 0.753
Cl 0.838 0.265 0.899
Be has 4 Cl at 1.90–2.10 Å; Si has 4 Cl at 2.00–2.03 Å; Se has 3 Cl at 2.11–2.14 Å.
Volume 23.64 Å³/atom. Energy 0.0 meV/atom.

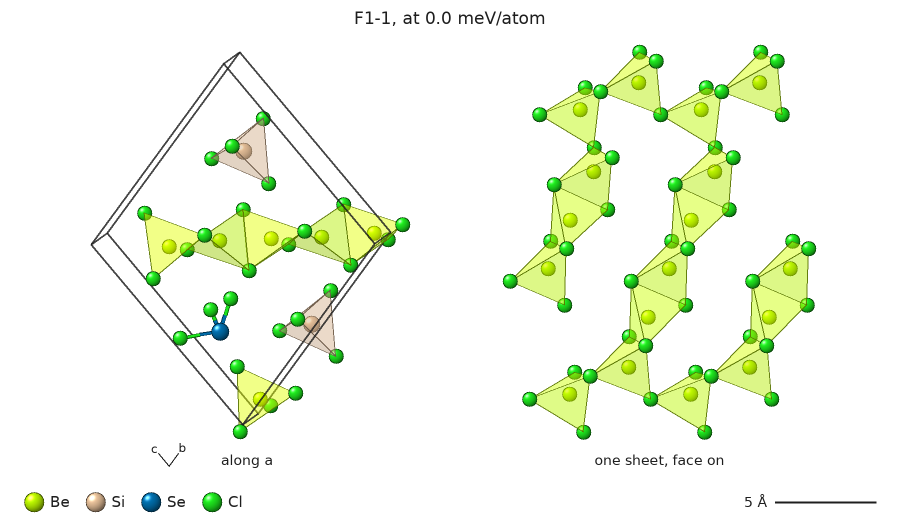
F1-1, at 0.0 meV/atom, seen along a (left) and as one sheet, face on (right), with its conventional cell outlined. Polyhedra are drawn round Be and Si.

The special quasirandom structure of F1, relaxed:
P1; a 5.894, b 12.058, c 12.709, α 70.5, β 77.1, γ 83.9
Be 0.728 0.047 0.947
Be 0.286 0.566 0.454
Be 0.441 0.388 0.613
Be 0.184 0.905 0.099
Be 0.137 0.737 0.288
Be 0.594 0.216 0.776
Si 0.286 0.035 0.460
Si 0.161 0.387 0.132
Se 0.505 0.678 0.801
Cl 0.067 0.024 0.969
Cl 0.369 0.397 0.461
Cl 0.513 0.088 0.310
Cl 0.539 0.923 0.075
Cl 0.391 0.081 0.579
Cl 0.083 0.229 0.130
Cl 0.968 0.109 0.444
Cl 0.634 0.217 0.929
Cl 0.769 0.331 0.631
Cl 0.117 0.733 0.132
Cl 0.102 0.510 0.987
Cl 0.266 0.269 0.751
Cl 0.497 0.390 0.140
Cl 0.769 0.521 0.794
Cl 0.955 0.424 0.266
Cl 0.355 0.558 0.606
Cl 0.465 0.686 0.317
Cl 0.700 0.046 0.791
Cl 0.727 0.797 0.663
Cl 0.958 0.624 0.431
Cl 0.623 0.698 0.939
Cl 0.268 0.858 0.510
Cl 0.211 0.822 0.811
Cl 0.054 0.911 0.260
Be has 4 Cl at 1.99–2.07 Å; Si has 4 Cl at 2.01–2.02 Å; Se has 4 Cl at 2.13–2.34 Å.
Volume 25.14 Å³/atom. Energy +18.1 meV/atom.

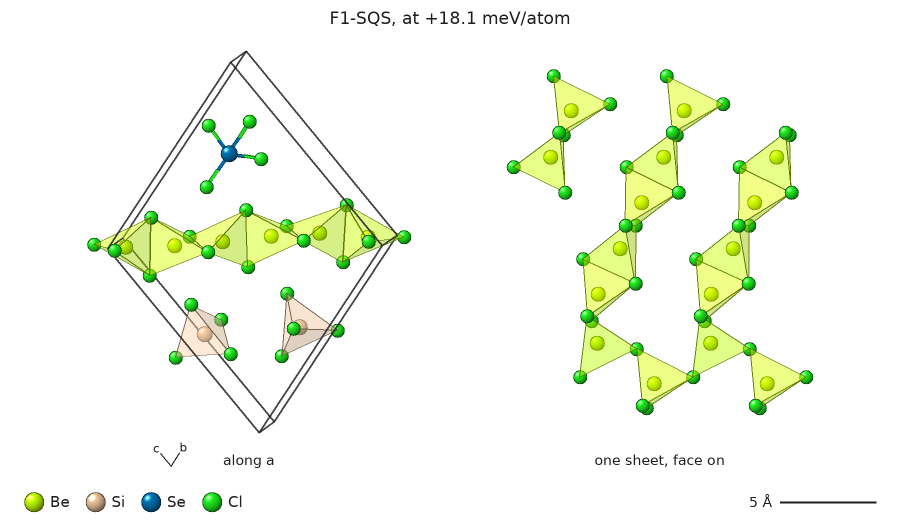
F1-SQS, at +18.1 meV/atom, seen along a (left) and as one sheet, face on (right), with its conventional cell outlined. Polyhedra are drawn round Be and Si.

## Framework F2

Framework F2 was taken from state S2. In its cell of 33 atoms, Si and Se share sites, which gives 3 arrangements. With the shared sites taken as alike it has space group P1, and 1 symmetry operations map the cell on itself. Symmetry leaves 3 distinct ones, and all were relaxed.

At 300 K, kT = 0.02585 eV. For F2, the 3 largest terms g exp(−ΔE/kT), with ΔE in eV for the cell of 33 atoms above its lowest ordering, and g the number of arrangements that an ordering stands for:
1 × exp(−0.0000/0.02585) = 1
1 × exp(−0.2437/0.02585) = 8.063e-05
1 × exp(−0.3195/0.02585) = 4.285e-06
Z = 1, so F = −kT ln Z = 0.0000 eV for the cell, or 0.00 meV/atom. The mean ΔE is 0.0000 eV, so S = ln Z + ⟨ΔE⟩/kT = 0.000 + 0.001 = 0.001 k for the cell, against ln 3 = 1.099 k for a random arrangement.

At 900 K, kT = 0.07756 eV. For F2, the 3 largest terms g exp(−ΔE/kT), with ΔE in eV for the cell of 33 atoms above its lowest ordering, and g the number of arrangements that an ordering stands for:
1 × exp(−0.0000/0.07756) = 1
1 × exp(−0.2437/0.07756) = 0.0432
1 × exp(−0.3195/0.07756) = 0.01624
Z = 1.059, so F = −kT ln Z = -0.0045 eV for the cell, or -0.14 meV/atom. The mean ΔE is 0.0148 eV, so S = ln Z + ⟨ΔE⟩/kT = 0.058 + 0.191 = 0.249 k for the cell, against ln 3 = 1.099 k for a random arrangement.

For F2 against temperature: the mean energy and the free energy of the arrangements (meV/atom above the lowest state, without vibrations), their entropy and heat capacity (k per atom), the lowest ordering's share, and the Warren–Cowley parameters of nearest shared sites (Si-Se), which are negative where unlike neighbours are commoner than by chance. Where the atoms' sizes differ much, that shell can miss the longer bonds, and since the parameters are normalised by the overall composition they can then pass their usual bounds. An ordering's symmetry copies count as arrangements here. A random arrangement's entropy is 0.033 k per atom.
100 K: E 0.0, F 0.0, S 0.000, C 0.000, lowest 100%, α -0.69
200 K: E 0.0, F 0.0, S 0.000, C 0.000, lowest 100%, α -0.69
300 K: E 0.0, F 0.0, S 0.000, C 0.000, lowest 100%, α -0.69
450 K: E +0.1, F 0.0, S 0.000, C 0.003, lowest 100%, α -0.69
600 K: E +0.1, F 0.0, S 0.002, C 0.008, lowest 99%, α -0.68
750 K: E +0.3, F 0.0, S 0.004, C 0.014, lowest 97%, α -0.68
900 K: E +0.5, F -0.1, S 0.008, C 0.019, lowest 94%, α -0.67
1050 K: E +0.8, F -0.2, S 0.011, C 0.022, lowest 91%, α -0.65
1200 K: E +1.0, F -0.4, S 0.014, C 0.022, lowest 88%, α -0.64
1500 K: E +1.6, F -0.8, S 0.019, C 0.021, lowest 81%, α -0.62
1800 K: E +2.1, F -1.3, S 0.022, C 0.018, lowest 75%, α -0.60

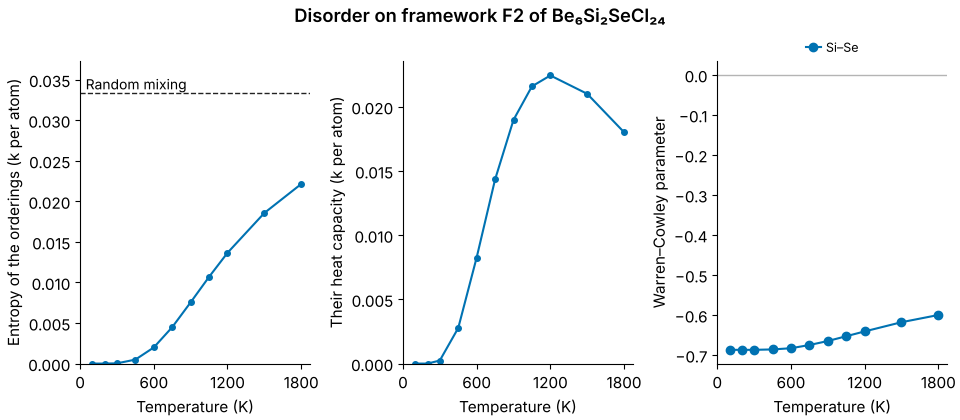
The orderings of framework F2 in equilibrium, without vibrations. Their entropy is 0.000 k per atom at 300 K and 0.008 at 900 K, against 0.033 for random mixing. A negative Warren–Cowley parameter means that unlike neighbours are commoner than by chance.

The lowest ordering of F2:
P1; a 6.112, b 9.617, c 14.166, α 77.1, β 87.7, γ 79.9
Be 0.418 0.502 0.885
Be 0.250 0.503 0.720
Be 0.082 0.497 0.553
Be 0.918 0.494 0.386
Be 0.755 0.494 0.219
Be 0.588 0.496 0.052
Si 0.072 0.997 0.037
Si 0.408 0.993 0.371
Se 0.471 0.037 0.681
Cl 0.536 0.657 0.933
Cl 0.472 0.340 0.005
Cl 0.098 0.551 0.840
Cl 0.569 0.454 0.764
Cl 0.191 0.916 0.757
Cl 0.898 0.044 0.153
Cl 0.677 0.839 0.668
Cl 0.016 0.170 0.925
Cl 0.190 0.658 0.597
Cl 0.133 0.341 0.677
Cl 0.765 0.549 0.505
Cl 0.235 0.440 0.435
Cl 0.314 0.822 0.335
Cl 0.723 0.175 0.594
Cl 0.220 0.039 0.485
Cl 0.589 0.059 0.816
Cl 0.871 0.653 0.265
Cl 0.804 0.336 0.341
Cl 0.436 0.547 0.173
Cl 0.906 0.443 0.099
Cl 0.971 0.826 0.003
Cl 0.357 0.167 0.260
Cl 0.398 0.949 0.068
Cl 0.731 0.947 0.407
Be has 4 Cl at 2.01–2.04 Å; Si has 4 Cl at 2.01–2.03 Å; Se has 4 Cl at 2.13–2.34 Å.
Volume 24.21 Å³/atom. Energy 0.0 meV/atom.

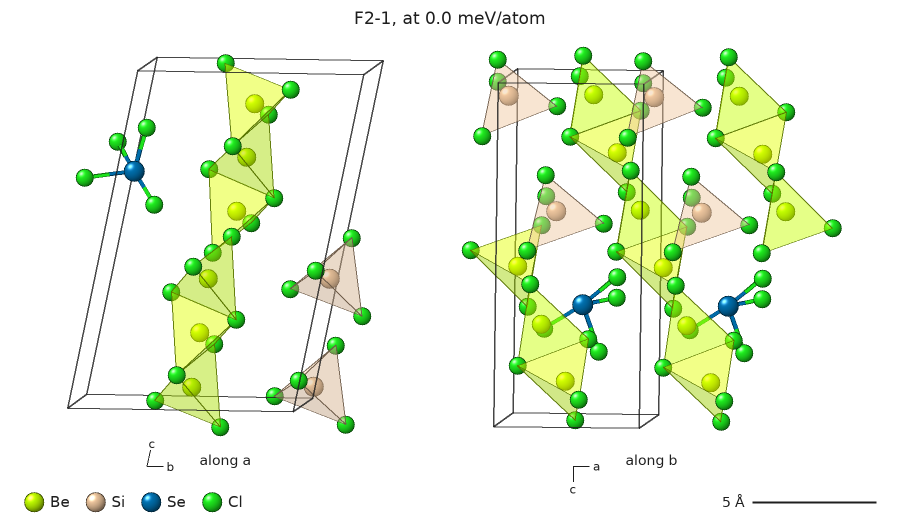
F2-1, at 0.0 meV/atom, seen along a (left) and along b (right), with its conventional cell outlined. Polyhedra are drawn round Be and Si.

The special quasirandom structure of F2, relaxed:
P1; a 6.109, b 9.620, c 14.169, α 77.0, β 87.7, γ 79.9
Be 0.418 0.501 0.886
Be 0.250 0.501 0.720
Be 0.082 0.496 0.553
Be 0.917 0.494 0.387
Be 0.754 0.494 0.220
Be 0.588 0.495 0.053
Si 0.071 0.996 0.037
Si 0.407 0.993 0.371
Se 0.472 0.035 0.681
Cl 0.535 0.656 0.933
Cl 0.471 0.338 0.006
Cl 0.098 0.550 0.840
Cl 0.569 0.452 0.765
Cl 0.192 0.914 0.757
Cl 0.897 0.044 0.153
Cl 0.678 0.838 0.668
Cl 0.016 0.168 0.925
Cl 0.191 0.657 0.598
Cl 0.134 0.340 0.677
Cl 0.765 0.549 0.506
Cl 0.235 0.440 0.435
Cl 0.313 0.822 0.335
Cl 0.723 0.174 0.594
Cl 0.220 0.039 0.485
Cl 0.590 0.057 0.816
Cl 0.870 0.652 0.265
Cl 0.802 0.336 0.341
Cl 0.435 0.546 0.173
Cl 0.906 0.441 0.100
Cl 0.970 0.825 0.003
Cl 0.355 0.167 0.260
Cl 0.398 0.948 0.069
Cl 0.730 0.947 0.407
Be has 4 Cl at 2.01–2.04 Å; Si has 4 Cl at 2.01–2.03 Å; Se has 4 Cl at 2.13–2.34 Å.
Volume 24.21 Å³/atom. Energy 0.0 meV/atom.

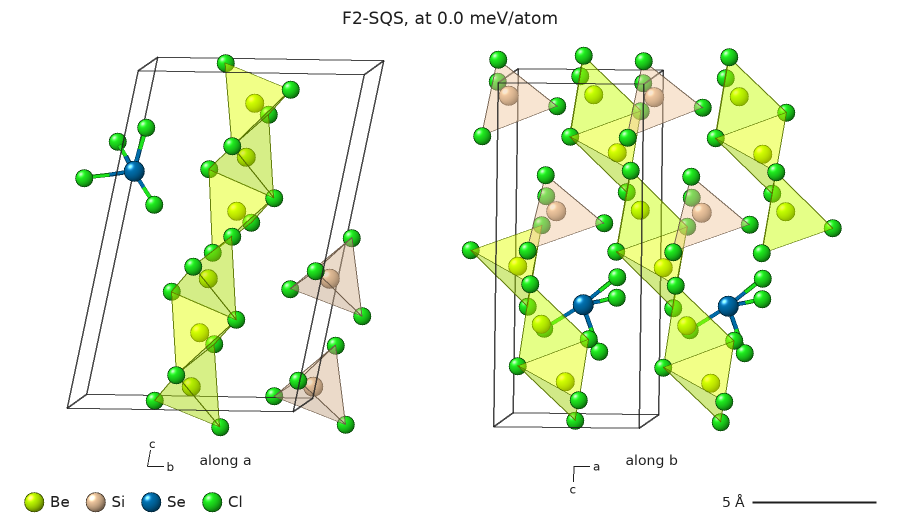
F2-SQS, at 0.0 meV/atom, seen along a (left) and along b (right), with its conventional cell outlined. Polyhedra are drawn round Be and Si.

## Framework F3

Framework F3 was taken from state S4. In its cell of 33 atoms, Si and Se share sites, which gives 3 arrangements. With the shared sites taken as alike it has space group P1, and 1 symmetry operations map the cell on itself. Symmetry leaves 3 distinct ones, and all were relaxed.

At 300 K, kT = 0.02585 eV. For F3, the 3 largest terms g exp(−ΔE/kT), with ΔE in eV for the cell of 33 atoms above its lowest ordering, and g the number of arrangements that an ordering stands for:
1 × exp(−0.0000/0.02585) = 1
1 × exp(−0.2889/0.02585) = 1.403e-05
1 × exp(−0.3274/0.02585) = 3.167e-06
Z = 1, so F = −kT ln Z = 0.0000 eV for the cell, or 0.00 meV/atom. The mean ΔE is 0.0000 eV, so S = ln Z + ⟨ΔE⟩/kT = 0.000 + 0.000 = 0.000 k for the cell, against ln 3 = 1.099 k for a random arrangement.

At 900 K, kT = 0.07756 eV. For F3, the 3 largest terms g exp(−ΔE/kT), with ΔE in eV for the cell of 33 atoms above its lowest ordering, and g the number of arrangements that an ordering stands for:
1 × exp(−0.0000/0.07756) = 1
1 × exp(−0.2889/0.07756) = 0.02412
1 × exp(−0.3274/0.07756) = 0.01468
Z = 1.039, so F = −kT ln Z = -0.0030 eV for the cell, or -0.09 meV/atom. The mean ΔE is 0.0113 eV, so S = ln Z + ⟨ΔE⟩/kT = 0.038 + 0.146 = 0.184 k for the cell, against ln 3 = 1.099 k for a random arrangement.

For F3 against temperature: the mean energy and the free energy of the arrangements (meV/atom above the lowest state, without vibrations), their entropy and heat capacity (k per atom), the lowest ordering's share, and the Warren–Cowley parameters of nearest shared sites (Si-Se), which are negative where unlike neighbours are commoner than by chance. Where the atoms' sizes differ much, that shell can miss the longer bonds, and since the parameters are normalised by the overall composition they can then pass their usual bounds. An ordering's symmetry copies count as arrangements here. A random arrangement's entropy is 0.033 k per atom.
100 K: E +0.1, F +0.1, S 0.000, C 0.000, lowest 100%, α -1.25
200 K: E +0.1, F +0.1, S 0.000, C 0.000, lowest 100%, α -1.25
300 K: E +0.1, F +0.1, S 0.000, C 0.000, lowest 100%, α -1.25
450 K: E +0.1, F +0.1, S 0.000, C 0.001, lowest 100%, α -1.25
600 K: E +0.1, F +0.1, S 0.001, C 0.006, lowest 99%, α -1.24
750 K: E +0.2, F 0.0, S 0.003, C 0.011, lowest 98%, α -1.23
900 K: E +0.4, F 0.0, S 0.006, C 0.017, lowest 96%, α -1.20
1050 K: E +0.7, F -0.1, S 0.008, C 0.020, lowest 94%, α -1.16
1200 K: E +0.9, F -0.2, S 0.011, C 0.022, lowest 91%, α -1.12
1500 K: E +1.5, F -0.6, S 0.016, C 0.022, lowest 84%, α -1.05
1800 K: E +2.1, F -1.1, S 0.020, C 0.020, lowest 78%, α -0.98

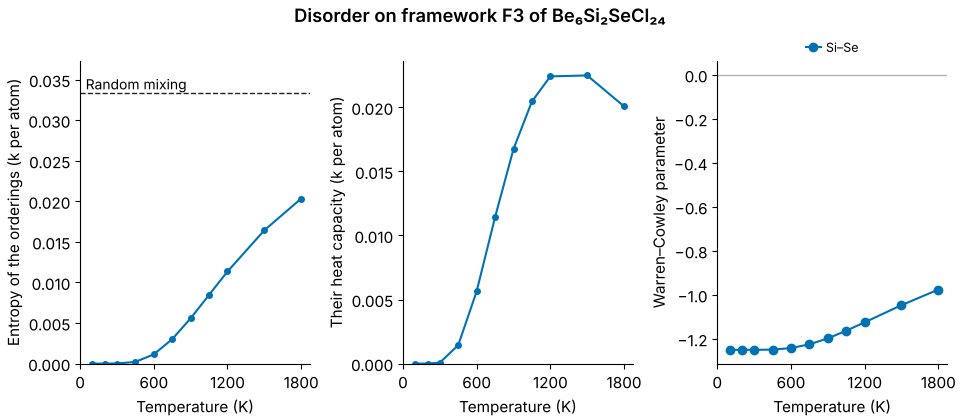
The orderings of framework F3 in equilibrium, without vibrations. Their entropy is 0.000 k per atom at 300 K and 0.006 at 900 K, against 0.033 for random mixing. A negative Warren–Cowley parameter means that unlike neighbours are commoner than by chance.

The lowest ordering of F3:
P1; a 6.117, b 9.619, c 14.171, α 77.0, β 87.7, γ 79.9
Be 0.415 0.499 0.885
Be 0.248 0.496 0.719
Be 0.085 0.495 0.553
Be 0.921 0.497 0.385
Be 0.753 0.503 0.218
Be 0.584 0.504 0.052
Si 0.739 0.996 0.704
Si 0.404 0.998 0.370
Se 0.805 0.038 0.014
Cl 0.524 0.660 0.930
Cl 0.468 0.342 0.009
Cl 0.097 0.552 0.838
Cl 0.566 0.444 0.767
Cl 0.645 0.824 0.669
Cl 0.921 0.060 0.149
Cl 0.062 0.950 0.740
Cl 0.056 0.177 0.927
Cl 0.200 0.655 0.597
Cl 0.134 0.338 0.674
Cl 0.768 0.547 0.505
Cl 0.238 0.443 0.433
Cl 0.302 0.827 0.335
Cl 0.687 0.169 0.592
Cl 0.229 0.045 0.485
Cl 0.551 0.042 0.818
Cl 0.871 0.658 0.265
Cl 0.805 0.340 0.337
Cl 0.433 0.552 0.173
Cl 0.903 0.455 0.096
Cl 0.526 0.917 0.090
Cl 0.350 0.171 0.258
Cl 0.012 0.841 0.001
Cl 0.730 0.949 0.401
Be has 4 Cl at 2.01–2.04 Å; Si has 4 Cl at 2.01–2.02 Å; Se has 4 Cl at 2.13–2.34 Å.
Volume 24.24 Å³/atom. Energy +0.1 meV/atom.

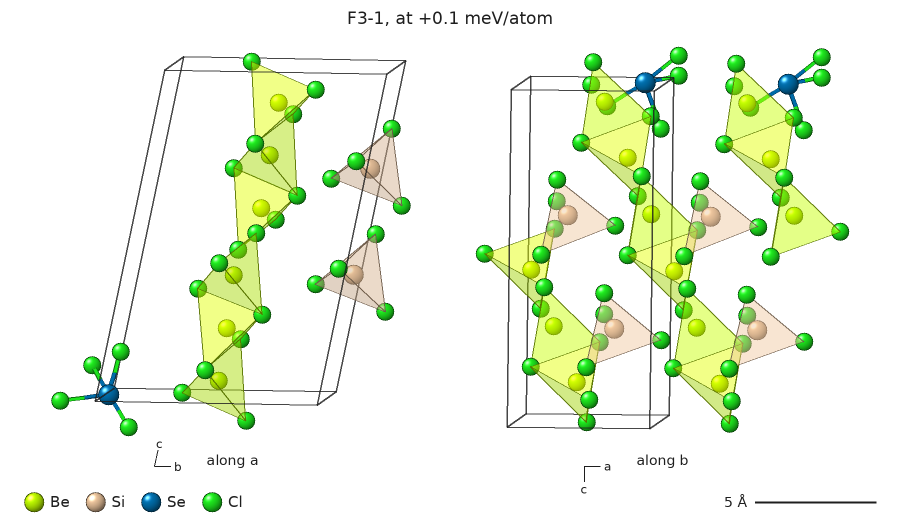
F3-1, at +0.1 meV/atom, seen along a (left) and along b (right), with its conventional cell outlined. Polyhedra are drawn round Be and Si.

The special quasirandom structure of F3, relaxed:
P1; a 6.112, b 9.616, c 14.169, α 77.0, β 87.7, γ 79.9
Be 0.415 0.499 0.885
Be 0.250 0.496 0.719
Be 0.087 0.495 0.552
Be 0.921 0.497 0.385
Be 0.751 0.503 0.218
Be 0.583 0.504 0.052
Si 0.739 0.995 0.704
Si 0.404 0.998 0.370
Se 0.804 0.038 0.014
Cl 0.523 0.660 0.930
Cl 0.466 0.342 0.009
Cl 0.097 0.551 0.838
Cl 0.568 0.442 0.768
Cl 0.645 0.824 0.668
Cl 0.922 0.059 0.149
Cl 0.063 0.949 0.740
Cl 0.055 0.176 0.927
Cl 0.202 0.654 0.597
Cl 0.136 0.338 0.674
Cl 0.769 0.548 0.505
Cl 0.239 0.444 0.432
Cl 0.304 0.827 0.335
Cl 0.688 0.169 0.592
Cl 0.230 0.045 0.486
Cl 0.552 0.041 0.818
Cl 0.868 0.658 0.265
Cl 0.805 0.340 0.338
Cl 0.431 0.552 0.173
Cl 0.901 0.455 0.097
Cl 0.524 0.917 0.090
Cl 0.349 0.171 0.258
Cl 0.010 0.840 0.001
Cl 0.731 0.950 0.401
Be has 4 Cl at 2.01–2.04 Å; Si has 4 Cl at 2.01–2.03 Å; Se has 4 Cl at 2.13–2.34 Å.
Volume 24.20 Å³/atom. Energy 0.0 meV/atom.

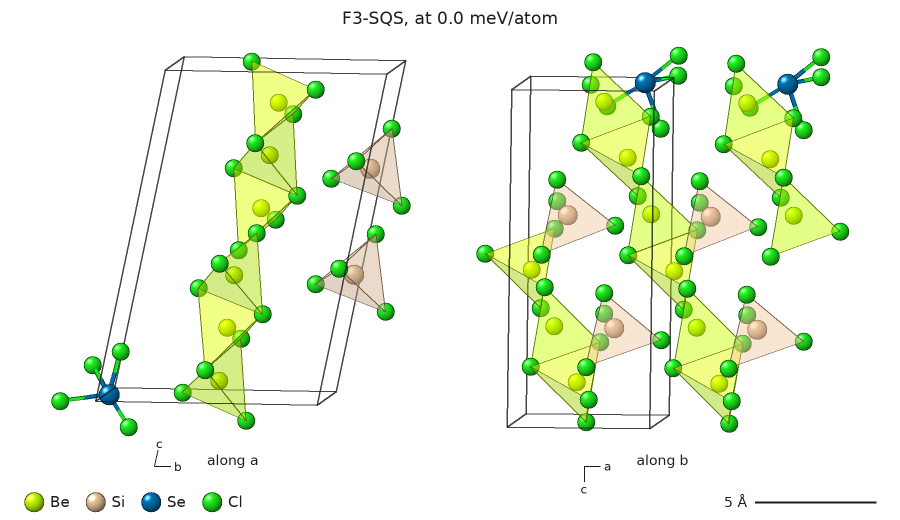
F3-SQS, at 0.0 meV/atom, seen along a (left) and along b (right), with its conventional cell outlined. Polyhedra are drawn round Be and Si.

## Framework F4

Framework F4 was taken from state S1542. In its cell of 33 atoms, Si and Se share sites, which gives 3 arrangements. With the shared sites taken as alike it has space group P1, and 1 symmetry operations map the cell on itself. Symmetry leaves 3 distinct ones, and all were relaxed. In 2 the atoms left the framework as they relaxed.

At 300 K, kT = 0.02585 eV. For F4, the 3 largest terms g exp(−ΔE/kT), with ΔE in eV for the cell of 33 atoms above its lowest ordering, and g the number of arrangements that an ordering stands for:
1 × exp(−0.0000/0.02585) = 1
1 × exp(−0.1317/0.02585) = 0.006123
1 × exp(−0.4885/0.02585) = 6.209e-09
Z = 1.006, so F = −kT ln Z = -0.0002 eV for the cell, or 0.00 meV/atom. The mean ΔE is 0.0008 eV, so S = ln Z + ⟨ΔE⟩/kT = 0.006 + 0.031 = 0.037 k for the cell, against ln 3 = 1.099 k for a random arrangement.

At 900 K, kT = 0.07756 eV. For F4, the 3 largest terms g exp(−ΔE/kT), with ΔE in eV for the cell of 33 atoms above its lowest ordering, and g the number of arrangements that an ordering stands for:
1 × exp(−0.0000/0.07756) = 1
1 × exp(−0.1317/0.07756) = 0.1829
1 × exp(−0.4885/0.07756) = 0.001838
Z = 1.185, so F = −kT ln Z = -0.0132 eV for the cell, or -0.40 meV/atom. The mean ΔE is 0.0211 eV, so S = ln Z + ⟨ΔE⟩/kT = 0.170 + 0.272 = 0.442 k for the cell, against ln 3 = 1.099 k for a random arrangement.

For F4 against temperature: the mean energy and the free energy of the arrangements (meV/atom above the lowest state, without vibrations), their entropy and heat capacity (k per atom), the lowest ordering's share, and the Warren–Cowley parameters of nearest shared sites (Si-Se), which are negative where unlike neighbours are commoner than by chance. Where the atoms' sizes differ much, that shell can miss the longer bonds, and since the parameters are normalised by the overall composition they can then pass their usual bounds. An ordering's symmetry copies count as arrangements here. A random arrangement's entropy is 0.033 k per atom.
100 K: E +75.8, F +75.8, S 0.000, C 0.000, lowest 100%, α 0.44; 100% has left the framework
200 K: E +75.8, F +75.8, S 0.000, C 0.001, lowest 100%, α 0.44; 100% has left the framework
300 K: E +75.8, F +75.8, S 0.001, C 0.005, lowest 99%, α 0.44; 99% has left the framework
450 K: E +75.9, F +75.8, S 0.004, C 0.011, lowest 97%, α 0.44; 97% has left the framework
600 K: E +76.1, F +75.7, S 0.008, C 0.013, lowest 93%, α 0.44; 93% has left the framework
750 K: E +76.3, F +75.6, S 0.011, C 0.014, lowest 88%, α 0.44; 88% has left the framework
900 K: E +76.5, F +75.4, S 0.013, C 0.013, lowest 84%, α 0.44; 85% has left the framework
1050 K: E +76.6, F +75.2, S 0.015, C 0.013, lowest 81%, α 0.44; 81% has left the framework
1200 K: E +76.8, F +75.0, S 0.017, C 0.012, lowest 78%, α 0.44; 78% has left the framework
1500 K: E +77.1, F +74.5, S 0.020, C 0.012, lowest 72%, α 0.45; 74% has left the framework
1800 K: E +77.4, F +74.0, S 0.022, C 0.012, lowest 68%, α 0.45; 71% has left the framework

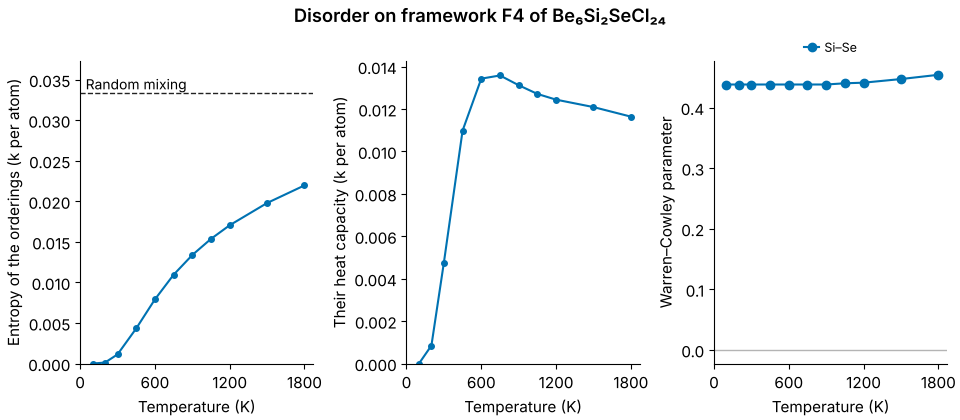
The orderings of framework F4 in equilibrium, without vibrations. Their entropy is 0.001 k per atom at 300 K and 0.013 at 900 K, against 0.033 for random mixing. A negative Warren–Cowley parameter means that unlike neighbours are commoner than by chance; up to 100% of the weight is on orderings that left the framework.

The lowest ordering of F4:
P1; a 6.097, b 6.656, c 22.022, α 85.1, β 85.9, γ 86.8
Be 0.565 0.256 0.964
Be 0.102 0.347 0.130
Be 0.534 0.695 0.620
Be 0.049 0.381 0.012
Be 0.836 0.523 0.682
Be 0.147 0.389 0.362
Si 0.400 0.890 0.808
Si 0.466 0.951 0.189
Se 0.683 0.231 0.432
Cl 0.559 0.148 0.804
Cl 0.965 0.572 0.410
Cl 0.030 0.138 0.072
Cl 0.622 0.789 0.125
Cl 0.267 0.350 0.939
Cl 0.326 0.812 0.571
Cl 0.662 0.989 0.966
Cl 0.585 0.405 0.648
Cl 0.454 0.249 0.151
Cl 0.028 0.131 0.353
Cl 0.261 0.875 0.728
Cl 0.943 0.384 0.203
Cl 0.793 0.811 0.652
Cl 0.525 0.960 0.421
Cl 0.163 0.878 0.876
Cl 0.432 0.365 0.493
Cl 0.051 0.389 0.725
Cl 0.633 0.945 0.264
Cl 0.444 0.438 0.334
Cl 0.150 0.583 0.066
Cl 0.748 0.477 0.981
Cl 0.623 0.656 0.819
Cl 0.162 0.860 0.209
Cl 0.886 0.107 0.504
Be has 3 or 4 Cl at 1.83–2.06 Å; Si has 4 Cl at 1.99–2.08 Å; Se has 3 Cl at 2.14–2.17 Å.
Volume 26.88 Å³/atom. Energy +75.8 meV/atom.

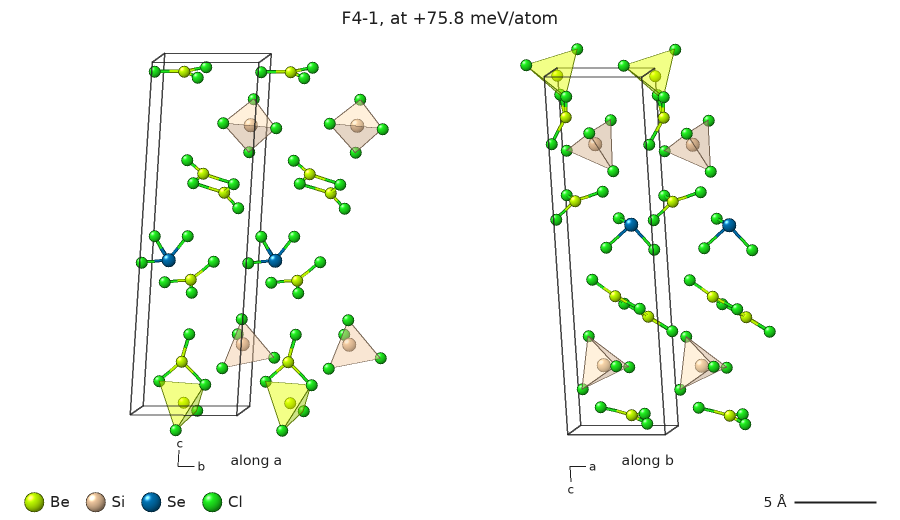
F4-1, at +75.8 meV/atom, seen along a (left) and along b (right), with its conventional cell outlined. Polyhedra are drawn round Be and Si where four to nine neighbours enclose it.

The special quasirandom structure of F4, relaxed:
P1; a 6.171, b 6.512, c 22.313, α 95.5, β 95.3, γ 94.0
Be 0.522 0.336 0.967
Be 0.224 0.376 0.123
Be 0.143 0.686 0.620
Be 0.057 0.456 0.015
Be 0.436 0.460 0.652
Be 0.551 0.387 0.382
Si 0.239 0.021 0.447
Si 0.175 0.881 0.809
Se 0.713 0.103 0.211
Cl 0.275 0.167 0.790
Cl 0.570 0.517 0.460
Cl 0.050 0.190 0.052
Cl 0.807 0.887 0.144
Cl 0.242 0.452 0.943
Cl 0.948 0.840 0.580
Cl 0.556 0.056 0.959
Cl 0.134 0.380 0.617
Cl 0.539 0.321 0.124
Cl 0.414 0.076 0.373
Cl 0.968 0.742 0.738
Cl 0.095 0.380 0.200
Cl 0.449 0.765 0.654
Cl 0.075 0.748 0.419
Cl 0.008 0.897 0.882
Cl 0.031 0.240 0.457
Cl 0.646 0.291 0.675
Cl 0.888 0.972 0.287
Cl 0.631 0.459 0.308
Cl 0.202 0.655 0.084
Cl 0.761 0.557 0.987
Cl 0.433 0.711 0.818
Cl 0.402 0.946 0.220
Cl 0.456 0.022 0.519
Be has 3 or 4 Cl at 1.83–2.13 Å; Si has 4 Cl at 1.99–2.10 Å; Se has 3 Cl at 2.11–2.20 Å.
Volume 26.85 Å³/atom. Energy +79.7 meV/atom.

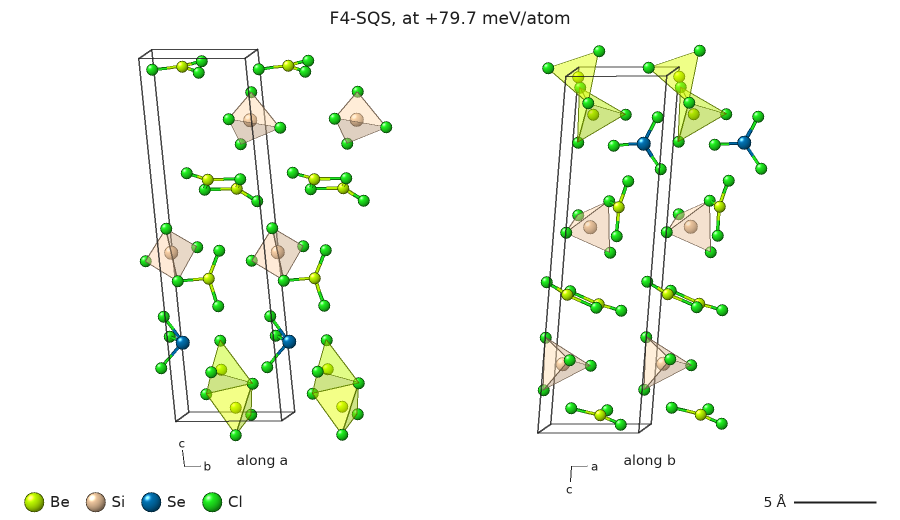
F4-SQS, at +79.7 meV/atom, seen along a (left) and along b (right), with its conventional cell outlined. Polyhedra are drawn round Be and Si where four to nine neighbours enclose it.

## Competing phases

38 phases of these elements were relaxed in the same potential. They are known or predicted structures, some with an element swapped. The lowest mixture of them with the composition Be6Si2SeCl24, by shares of the atoms, with formation energies in eV per atom:
0.5455 of BeCl2 (I41/acd), -1.6132
0.1515 of SeCl4 (C2/c), -0.2745
0.3030 of SiCl4 (Pa-3), -1.3540
The mixture's formation energy is -1.3318 and that of the lowest state of Be6Si2SeCl24 is -1.3076 eV per atom, so the crystal lies 24.3 meV/atom above the mixture at 0 K, without zero-point energy. At 0 K in this potential, Be6Si2SeCl24 is unstable against decomposition into BeCl2, SeCl4 and SiCl4. A competing phase that the list lacks would raise that height.

Other phases, with the space group that each started in, its formation energy in eV per atom and its height in meV per atom above that mixture's plane, which isn't unique, as the mixture has fewer phases than elements:
Se (P3121) 0.000, 0
SiCl4 (P21/c) -1.354, 0
SiCl4 (C2/c) -1.353, +1
Se3Cl2 (P21/c) -0.134, +4
SeCl (Fdd2) -0.167, +5
SeCl (P21/c) -0.166, +5
SeCl (Aea2) -0.162, +9
BeCl2 (Ibam) -1.595, +18
Se (P21/c) 0.020, +20
Se2Cl (Pnma) -0.073, +41
BeCl2 (I-43m) -1.571, +42
BeCl2 (P3221) -1.566, +47
Se5Cl3 (P1) -0.051, +78
Cl2 (Cmce) 0.000, +343
SiCl3 (C2/m) -1.237, +369
SiCl3 (R-3) -1.237, +370
SiCl3 (Pnma) -1.237, +370
Cl2 (P42/ncm) 0.080, +423
Si3Cl8 (F-43c) -1.201, +521
SiCl2 (P212121) -1.040, +988
SiCl2 (C2/c) -1.025, +1003
BeSe (F-43m) -1.036, +1041
BeSe (P63mc) -1.028, +1049
SiSe2 (P21/c) -0.527, +1272
SiSe2 (Ibam) -0.516, +1284
SiSe2 (I4/mcm) -0.502, +1298
Be (P63/mmc) 0.000, +4153
Be (P42/mnm) 0.054, +4207
Be (Im-3m) 0.099, +4252
Si (Fd-3m) 0.000, +5398
Si (P63/mmc) 0.014, +5411
Si (P63/mmc) 0.103, +5501

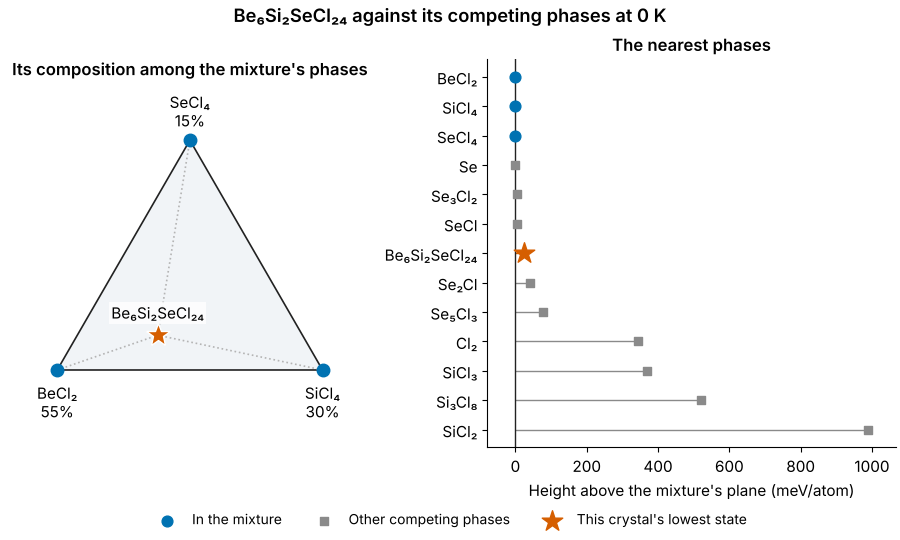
At 0 K the lowest state of Be6Si2SeCl24 lies 24.3 meV/atom above the lowest mixture of the competing phases that were tried, which by shares of the atoms is 55% BeCl2, 30% SiCl4 and 15% SeCl4. On the right, the lowest form of each nearby phase is set against a plane through the mixture's energies. With fewer phases than elements that plane isn't unique, so the other phases' heights depend on its choice.

## The polymorphs against temperature

A polymorph is one ordered structure, or one framework with all its orderings, and states of nearly the same structure count as one. Its free energy is its static energy, with the free energy of its own orderings if it has any, plus harmonic vibrations, which for a framework are interpolated between those of up to three orderings. The symmetry copies of a framework's lowest ordering don't count as entropy in it, though some may remain where its symmetry wasn't found. Polymorphs don't mix: at each temperature the crystal takes the one of lowest free energy. The harmonic estimate flatters floppy frameworks, above all when hot, and knows nothing of melting. Orderings are worked out for only a few frameworks at most, so any other polymorph has no entropy of mixing, and its free energy is an upper bound.

The polymorphs in order of free energy at 300 K, with the space group (at a tolerance of its own, so it can differ from the other tables') and the volume in Å³/atom of the lowest state, and the energy in meV per atom above the products: static, and then the free energy at 100, 300, 600 and 900 K:
F2, P1, 24.21: +24.3; +22.4, +22.1, +49.7, +138.6 (orderings of one framework, which takes in F3)
S15, P1, 26.11: +29.4; +26.5, +24.1, +48.6, +134.4 (soft modes, so its free energy is rough)
S11, P1, 26.63: +29.2; +26.5, +24.8, +50.2, +137.1 (soft modes, so its free energy is rough)
S12, P1, 25.03: +29.2; +26.6, +24.8, +50.1, +136.9 (soft modes, so its free energy is rough)
F1, P1, 23.64: +24.3; +23.2, +24.9, +55.5, +147.4 (orderings of one framework)
S9, P1, 26.58: +29.0; +26.5, +25.1, +51.0, +138.4
S18, P1, 26.75: +29.8; +27.0, +25.1, +50.4, +137.1 (soft modes, so its free energy is rough)
S37, P1, 25.16: +30.6; +27.7, +25.4, +50.2, +136.3 (soft modes, so its free energy is rough)
S57, P1, 25.31: +31.1; +27.9, +25.5, +49.9, +135.7 (soft modes, so its free energy is rough)
S13, P1, 25.87: +29.3; +26.8, +25.6, +51.7, +139.3
S41, P1, 26.61: +30.8; +27.8, +25.6, +50.4, +136.5 (soft modes, so its free energy is rough)
S17, P1, 26.64: +29.6; +27.1, +25.7, +51.7, +139.0
S73, P1, 26.43: +31.5; +28.4, +25.7, +49.7, +135.2 (soft modes, so its free energy is rough)
S10, P1, 24.52: +29.1; +26.8, +25.8, +52.4, +140.3
S14, P1, 25.21: +29.4; +27.0, +25.9, +52.4, +140.2
S64, P1, 26.32: +31.2; +28.2, +25.9, +50.6, +136.6 (soft modes, so its free energy is rough)
S8, P1, 24.47: +28.9; +26.7, +26.0, +53.2, +141.6
S79, P1, 26.07: +31.9; +28.8, +26.1, +50.2, +135.7 (soft modes, so its free energy is rough)
S91, P1, 27.82: +32.4; +29.3, +26.6, +50.6, +136.0 (soft modes, so its free energy is rough)
S117, P1, 25.93: +33.2; +30.1, +27.3, +51.1, +136.4 (soft modes, so its free energy is rough)
S150, P1, 25.72: +34.2; +30.9, +27.8, +51.3, +136.2 (soft modes, so its free energy is rough)
S159, P1, 25.67: +34.5; +31.1, +28.0, +51.4, +136.2 (soft modes, so its free energy is rough)
S189, P1, 26.06: +35.4; +31.9, +28.4, +51.2, +135.4 (soft modes, so its free energy is rough)
S144, P1, 26.93: +34.1; +31.5, +30.1, +56.2, +143.6
S47, P1, 24.77: +30.9; +29.5, +30.1, +59.4, +149.9

Would Be6Si2SeCl24 split into other compounds? At each temperature in K, its lowest polymorph, that polymorph's free energy in meV per atom above the products', so that it splits where this is positive, and the reaction:
0 (static): S1, +24.3; Be6Si2SeCl24 → 6 BeCl2 + SeCl4 + 2 SiCl4
100: F2, +22.4; Be6Si2SeCl24 → 6 BeCl2 + SeCl4 + 2 SiCl4
200: F2, +20.8; Be6Si2SeCl24 → 6 BeCl2 + SeCl4 + 2 SiCl4
300: F2, +22.1; Be6Si2SeCl24 → 6 BeCl2 + SeCl4 + 2 SiCl4 (gas)
450: F2, +33.5; Be6Si2SeCl24 → 6 BeCl2 + SeCl4 + 2 SiCl4 (gas)
600: S15, +48.6; 2 Be6Si2SeCl24 → 12 BeCl2 + 3 Cl2 (gas) + 4 SiCl4 (gas) + Se2Cl2 (gas)
750: S15, +71.8; 2 Be6Si2SeCl24 → 12 BeCl2 + 3 Cl2 (gas) + 4 SiCl4 (gas) + Se2Cl2 (gas)
900: S15, +134.4; 2 Be6Si2SeCl24 → 3 Cl2 (gas) + 12 BeCl2 (gas) + 4 SiCl4 (gas) + Se2Cl2 (gas)

In this potential, at 100 and 200 K Be6Si2SeCl24 is unstable, and would split into BeCl2, SeCl4 and SiCl4; at 300 and 450 K it is unstable, and would split into BeCl2, SeCl4 and SiCl4 gas; at 600 and 750 K it is unstable, and would split into BeCl2, Cl2 gas, Se2Cl2 gas and SiCl4 gas; at 900 K it is unstable, and would split into BeCl2 gas, Cl2 gas, Se2Cl2 gas and SiCl4 gas. The products are the lowest mixture of the competing phases at each temperature, as ordered harmonic solids or ideal gases at 1 bar. There are no liquids, so a temperature at which a gas appears is rough. They form no solid solutions, which flatters a hot crystal. Nothing here says how fast it would split. Among the products at 0 K, SiCl4 came from a known structure with an element swapped. SeCl4 had over 1% of imaginary modes in a small supercell, which were counted as real, so the products' free energy is rough.

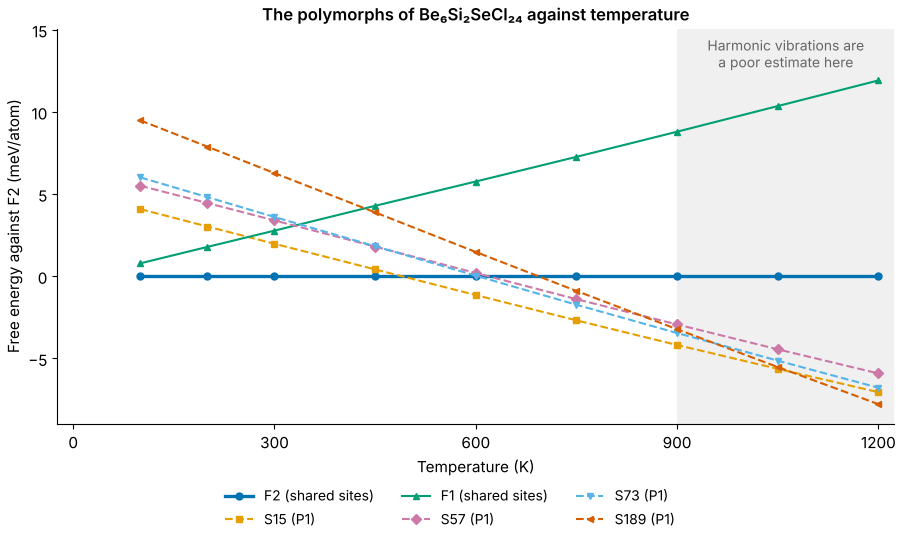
The free energies of the 6 polymorphs that come nearest to the lowest at some temperature up to 900 K, each with harmonic vibrations and any orderings of its own. The lowest is F2 from 100 to 450 K and S15 from 600 to 900 K. The next is S15 at 300 K, 2.0 meV/atom higher, and S73 at 900 K, 0.7 meV/atom higher. Dashed lines are rough: S15, S57, S73 and S189 owe much to soft modes, where the harmonic estimate is poor.

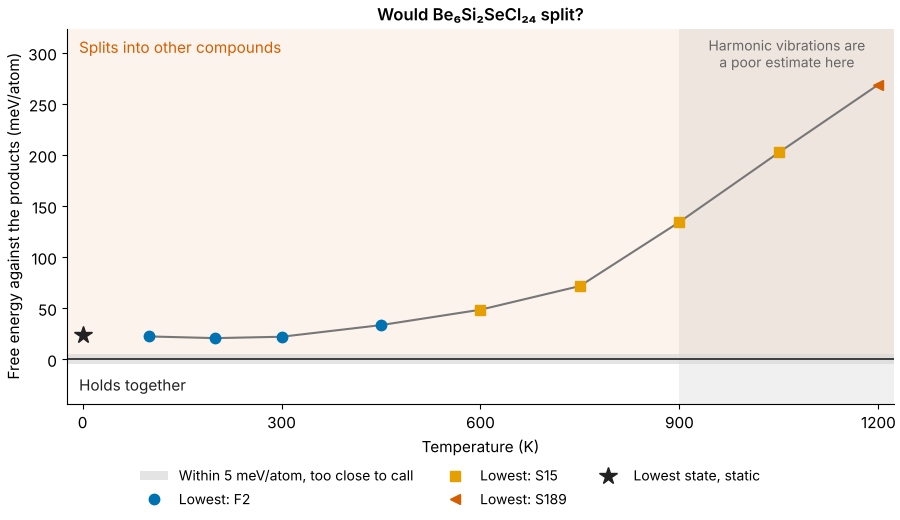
The free energy of the lowest polymorph against the lowest products at each temperature, in the learned potential with harmonic vibrations on both sides. It lies at +22.1 meV/atom at 300 K and +134.4 at 900 K. S15 owes much to soft modes, where the harmonic estimate is poor. The products are BeCl2, SeCl4 and SiCl4 gas at 300 K, and BeCl2 gas, Cl2 gas, Se2Cl2 gas and SiCl4 gas at 900 K. They form no solid solutions, and nothing is allowed to melt.
